# Adsorption of small molecules: NaInAgHgO2, polymorph F1

The nominal charges in NaInAgHgO2 are Na +1, In +1, Ag +1, Hg +1 and O -2.

## Set-up

The slabs are cut from F1-1, the ordering of polymorph F1 that stands for the most weight at 300 K, 70%. Its indices are those of the surface energies.

The adsorption energy is E = E_both − E_slab − E_molecule, which is negative where the molecule binds. It bears on how the crystal takes to air, and on its use as a sensor or a catalyst.

The face is (0 0 −1), on its best cut. It is the upper side of the (001) slab, whose other side differs and isn't searched. It is in a slab of 108 atoms whose surface cell is 9.70 by 8.55 Å at 100.9°, with one molecule in it. The sites are searched in PET-MAD, an open machine-learned potential trained on r²SCAN, with the D3 dispersion correction added. In each try the molecule is turned at random, lowered at a random place until it touches, and relaxed together with 21 of the slab's atoms. Those over 4 Å under the top are held. Water is also started split, as OH and H. A molecule counts as split if its own bonds have changed. After each try the molecule is taken away and the face relaxed again. If that lies over 0.05 eV under the clean face, the molecule has also set off a change of the face, and E_slab is the changed face's energy. A try doesn't count if it gains over 6 eV, if it only swaps an H with the slab, or if the molecule or a piece of it ends over 4.5 Å from the slab.

## The search

PET-MAD returned −481.1944 eV for the clean slab, and the following for the molecules alone.

| Molecule | Energy (eV) | Bonds (Å) |
| --- | --- | --- |
| H₂O | −15.3019 | O–H 0.96, O–H 0.96 |
| CO₂ | −24.7570 | C–O 1.16, C–O 1.16 |
| CO | −16.0395 | O–C 1.13 |
| NH₃ | −20.7768 | N–H 1.01, N–H 1.01, N–H 1.01 |

### H₂O

The contacts are the shortest distance from each of the molecule's elements to the slab, and name the molecule's atom first. The height is its mean above the face's outermost atom.

| Started | Ended | Energy (eV) | E_slab (eV) | Adsorption energy (eV) | Its bonds (Å) | Closest contacts (Å) | Height (Å) | Face's largest move (Å) | Counts |
| --- | --- | --- | --- | --- | --- | --- | --- | --- | --- |
| whole | whole | −496.7339 | −481.1944 | −0.238 | O–H 0.96, O–H 0.97 | O–Hg 2.97, H–Hg 2.97 | 2.28 | 0.25 | yes |
| whole | whole | −496.7270 | −481.1944 | −0.231 | O–H 0.96, O–H 0.97 | H–Hg 2.91, O–Hg 3.08 | 2.36 | 0.16 | yes |
| whole | whole | −496.7123 | −481.1944 | −0.216 | O–H 0.96, O–H 0.97 | O–Hg 2.95, H–Hg 3.04 | 2.42 | 0.28 | yes |
| whole | whole | −496.7108 | −481.1944 | −0.214 | O–H 0.96, O–H 0.97 | H–Hg 3.07, O–Hg 3.09 | 2.00 | 0.10 | yes |
| whole | whole | −496.7053 | −481.1944 | −0.209 | O–H 0.96, O–H 0.96 | O–Hg 2.89, H–Hg 2.90 | 2.60 | 0.13 | yes |
| whole | whole | −496.7029 | −481.1944 | −0.207 | O–H 0.96, O–H 0.96 | O–Hg 2.89, H–Hg 3.09 | 2.59 | 0.24 | yes |
| whole | whole | −496.6985 | −481.1944 | −0.202 | O–H 0.96, O–H 0.97 | H–Hg 2.99, O–Hg 3.18 | 2.02 | 0.17 | yes |
| whole | whole | −496.6961 | −481.1944 | −0.200 | O–H 0.96, O–H 0.96 | O–Hg 2.85, H–Hg 3.05 | 2.52 | 0.16 | yes |
| whole | whole | −496.6937 | −481.1944 | −0.197 | O–H 0.96, O–H 0.96 | O–Hg 2.87, H–Hg 3.14 | 2.50 | 0.20 | yes |
| whole | whole | −496.6889 | −481.1944 | −0.193 | O–H 0.96, O–H 0.96 | O–Hg 2.86, H–Hg 3.14 | 2.73 | 0.22 | yes |
| whole | whole | −496.6723 | −481.1944 | −0.176 | O–H 0.96, O–H 0.96 | O–Hg 2.87, H–Hg 3.15 | 2.67 | 0.25 | yes |
| whole | whole | −496.6536 | −481.1944 | −0.157 | O–H 0.96, O–H 0.96 | H–Hg 3.08, O–Hg 3.28 | 2.70 | 0.20 | yes |
| whole | whole | −496.6094 | −481.1944 | −0.113 | O–H 0.96, O–H 0.96 | H–Hg 3.00, O–Hg 3.34 | 2.71 | 0.37 | yes |
| whole | whole | −496.5919 | −481.1944 | −0.096 | O–H 0.96, O–H 0.96 | H–Hg 2.79, O–Hg 3.38 | 2.76 | 0.32 | yes |
| split | split | −495.4054 | −481.1944 | 1.091 | O–H 0.96 | H–Hg 1.69, O–Hg 2.29 | 0.73 | 1.26 | yes |
| split | split | −495.3666 | −481.1944 | 1.130 | O–H 0.96 | H–Hg 1.74, O–Hg 2.29 | 1.14 | 1.32 | yes |
| split | split | −495.2929 | −481.1944 | 1.203 | O–H 0.97 | H–Hg 1.68, O–Hg 2.34 | 0.70 | 1.19 | yes |
| split | split | −495.2275 | −481.1944 | 1.269 | O–H 0.96 | H–Hg 1.70, O–Hg 2.30 | 1.07 | 0.39 | yes |
| split | split | −495.2178 | −481.1944 | 1.279 | O–H 0.97 | H–Hg 1.70, O–Hg 2.21 | 1.18 | 0.39 | yes |
| split | split | −495.1844 | −481.1944 | 1.312 | O–H 0.96 | H–Hg 1.87, O–Hg 2.24 | 1.18 | 0.71 | yes |
| split | split | −495.1732 | −481.1944 | 1.323 | O–H 0.96 | H–Ag 1.87, O–Hg 2.23 | 0.67 | 0.63 | yes |
| split | split | −495.1715 | −481.1944 | 1.325 | O–H 0.96 | H–Hg 1.87, O–Hg 2.24 | 0.76 | 0.66 | yes |
| split | split | −495.1524 | −481.1944 | 1.344 | O–H 0.96 | H–Hg 1.86, O–Hg 2.30 | 1.20 | 0.37 | yes |
| split | split | −495.1523 | −481.1944 | 1.344 | O–H 0.96 | H–Hg 1.89, O–Hg 2.31 | 1.23 | 0.40 | yes |
| split | split | −495.1490 | −481.1944 | 1.347 | O–H 0.96 | H–Hg 1.69, O–Hg 2.21 | 1.23 | 0.47 | yes |
| split | split | −495.1398 | −481.1944 | 1.357 | O–H 0.96 | H–Hg 1.79, O–Hg 2.21 | 0.92 | 0.55 | yes |
| split | split | −495.0884 | −481.1944 | 1.408 | O–H 0.96 | H–Hg 1.70, O–Hg 2.30 | 1.54 | 0.31 | yes |
| split | split | −494.9512 | −481.1944 | 1.545 | O–H 0.96 | H–Hg 1.83, O–Hg 2.31 | 1.34 | 0.50 | yes |

### CO₂

| Started | Ended | Energy (eV) | E_slab (eV) | Adsorption energy (eV) | Its bonds (Å) | Closest contacts (Å) | Height (Å) | Face's largest move (Å) | Counts |
| --- | --- | --- | --- | --- | --- | --- | --- | --- | --- |
| whole | whole | −506.2651 | −481.1944 | −0.314 | C–O 1.16, C–O 1.16 | C–Hg 3.47, O–Hg 3.64 | 2.97 | 0.14 | yes |
| whole | whole | −506.2619 | −481.1944 | −0.310 | C–O 1.16, C–O 1.16 | C–Hg 3.45, O–Hg 3.51 | 3.04 | 0.18 | yes |
| whole | whole | −506.2617 | −481.1944 | −0.310 | C–O 1.16, C–O 1.16 | O–Hg 3.56, C–Hg 3.64 | 2.57 | 0.11 | yes |
| whole | whole | −506.2603 | −481.1944 | −0.309 | C–O 1.16, C–O 1.16 | C–Hg 3.42, O–Hg 3.52 | 3.07 | 0.14 | yes |
| whole | whole | −506.2545 | −481.1944 | −0.303 | C–O 1.16, C–O 1.16 | O–Hg 3.47, C–Hg 3.56 | 2.96 | 0.29 | yes |
| whole | whole | −506.2532 | −481.1944 | −0.302 | C–O 1.16, C–O 1.16 | C–Hg 3.47, O–Hg 3.50 | 3.23 | 0.16 | yes |
| whole | whole | −506.2500 | −481.1944 | −0.299 | C–O 1.16, C–O 1.16 | C–Hg 3.35, O–Hg 3.51 | 2.94 | 0.18 | yes |
| whole | whole | −506.2435 | −481.1944 | −0.292 | C–O 1.16, C–O 1.16 | C–Hg 3.38, O–Hg 3.56 | 3.05 | 0.22 | yes |
| whole | whole | −506.2393 | −481.1944 | −0.288 | C–O 1.16, C–O 1.16 | O–Hg 3.46, C–Hg 3.82 | 2.94 | 0.17 | yes |
| whole | whole | −506.2353 | −481.1944 | −0.284 | C–O 1.16, C–O 1.16 | C–Hg 3.41, O–Hg 3.52 | 2.72 | 0.38 | yes |
| whole | whole | −506.2348 | −481.1944 | −0.283 | C–O 1.16, C–O 1.16 | C–Hg 3.44, O–Hg 3.60 | 3.30 | 0.19 | yes |
| whole | whole | −506.2346 | −481.1944 | −0.283 | C–O 1.16, C–O 1.16 | C–Hg 3.40, O–Hg 3.53 | 2.99 | 0.16 | yes |
| whole | whole | −506.2298 | −481.1944 | −0.278 | C–O 1.16, C–O 1.16 | O–Hg 3.45, C–Hg 3.83 | 3.06 | 0.15 | yes |
| whole | whole | −506.2188 | −481.1944 | −0.267 | C–O 1.16, C–O 1.16 | O–Hg 3.41, C–Hg 3.81 | 3.18 | 0.22 | yes |

### CO

| Started | Ended | Energy (eV) | E_slab (eV) | Adsorption energy (eV) | Its bonds (Å) | Closest contacts (Å) | Height (Å) | Face's largest move (Å) | Counts |
| --- | --- | --- | --- | --- | --- | --- | --- | --- | --- |
| whole | whole | −497.3808 | −481.1944 | −0.147 | O–C 1.13 | C–Hg 3.42, O–Hg 4.15 | 2.73 | 0.12 | yes |
| whole | whole | −497.3770 | −481.1944 | −0.143 | O–C 1.13 | C–Hg 3.38, O–Hg 3.80 | 3.11 | 0.17 | yes |
| whole | whole | −497.3747 | −481.1944 | −0.141 | O–C 1.13 | C–Hg 3.24, O–Hg 3.76 | 2.95 | 0.18 | yes |
| whole | whole | −497.3731 | −481.1944 | −0.139 | O–C 1.13 | C–Hg 3.19, O–Hg 3.74 | 2.91 | 0.17 | yes |
| whole | whole | −497.3687 | −481.1944 | −0.135 | O–C 1.13 | C–Hg 3.25, O–Hg 3.79 | 2.92 | 0.13 | yes |
| whole | whole | −497.3675 | −481.1944 | −0.134 | O–C 1.13 | C–Hg 3.26, O–Hg 3.89 | 3.09 | 0.12 | yes |
| whole | whole | −497.3625 | −481.1944 | −0.129 | O–C 1.13 | C–Hg 3.41, O–Hg 3.94 | 2.91 | 0.21 | yes |
| whole | whole | −497.3583 | −481.1944 | −0.124 | O–C 1.13 | C–Hg 3.12, O–Hg 3.82 | 2.94 | 0.15 | yes |
| whole | whole | −497.3509 | −481.1944 | −0.117 | O–C 1.13 | C–Hg 3.03, O–Hg 3.60 | 3.06 | 0.18 | yes |
| whole | whole | −497.3508 | −481.1944 | −0.117 | O–C 1.13 | C–Hg 3.07, O–Hg 3.71 | 3.00 | 0.18 | yes |
| whole | whole | −497.3492 | −481.1944 | −0.115 | O–C 1.13 | C–Hg 3.44, O–Hg 3.84 | 2.74 | 0.12 | yes |
| whole | whole | −497.3467 | −481.1944 | −0.113 | O–C 1.13 | C–Hg 3.13, O–Hg 3.81 | 2.91 | 0.18 | yes |
| whole | whole | −497.3417 | −481.1944 | −0.108 | O–C 1.13 | C–Hg 3.02, O–Hg 3.74 | 2.73 | 0.22 | yes |
| whole | whole | −497.3396 | −481.1944 | −0.106 | O–C 1.13 | C–Hg 3.14, O–Hg 3.74 | 3.18 | 0.14 | yes |

### NH₃

| Started | Ended | Energy (eV) | E_slab (eV) | Adsorption energy (eV) | Its bonds (Å) | Closest contacts (Å) | Height (Å) | Face's largest move (Å) | Counts |
| --- | --- | --- | --- | --- | --- | --- | --- | --- | --- |
| whole | whole | −502.3227 | −481.1944 | −0.352 | N–H 1.01, N–H 1.01, N–H 1.01 | N–Hg 2.62, H–Hg 3.05 | 2.38 | 0.27 | yes |
| whole | whole | −502.3156 | −481.1944 | −0.344 | N–H 1.01, N–H 1.01, N–H 1.01 | N–Hg 2.67, H–Hg 3.09 | 2.54 | 0.16 | yes |
| whole | whole | −502.3112 | −481.1944 | −0.340 | N–H 1.01, N–H 1.01, N–H 1.01 | N–Hg 2.62, H–Hg 3.06 | 2.57 | 0.29 | yes |
| whole | whole | −502.3091 | −481.1944 | −0.338 | N–H 1.01, N–H 1.01, N–H 1.01 | N–Hg 2.65, H–Hg 3.08 | 2.56 | 0.24 | yes |
| whole | whole | −502.3080 | −481.1944 | −0.337 | N–H 1.01, N–H 1.01, N–H 1.01 | N–Hg 2.64, H–Hg 3.08 | 2.56 | 0.42 | yes |
| whole | whole | −502.3074 | −481.1944 | −0.336 | N–H 1.01, N–H 1.01, N–H 1.01 | N–Hg 2.62, H–Hg 3.05 | 2.67 | 0.28 | yes |
| whole | whole | −502.3027 | −481.1944 | −0.331 | N–H 1.01, N–H 1.01, N–H 1.01 | N–Hg 2.65, H–Hg 3.08 | 2.62 | 0.23 | yes |
| whole | whole | −502.2957 | −481.1944 | −0.324 | N–H 1.01, N–H 1.01, N–H 1.01 | N–Hg 2.68, H–Hg 3.08 | 2.78 | 0.35 | yes |
| whole | whole | −502.2931 | −481.1944 | −0.322 | N–H 1.01, N–H 1.01, N–H 1.01 | N–Hg 2.65, H–Hg 3.07 | 2.63 | 0.29 | yes |
| whole | whole | −502.2930 | −481.1944 | −0.322 | N–H 1.01, N–H 1.01, N–H 1.01 | N–Hg 2.62, H–Hg 3.05 | 2.27 | 1.04 | yes |
| whole | whole | −502.2927 | −481.1944 | −0.322 | N–H 1.01, N–H 1.01, N–H 1.01 | N–Hg 2.66, H–Hg 3.08 | 2.68 | 0.34 | yes |
| whole | whole | −502.1211 | −481.1944 | −0.150 | N–H 1.01, N–H 1.01, N–H 1.01 | H–Hg 2.88, N–Hg 3.52 | 2.61 | 0.24 | yes |
| whole | whole | −502.1088 | −481.1944 | −0.138 | N–H 1.01, N–H 1.01, N–H 1.01 | H–Hg 2.91, N–Hg 3.53 | 2.83 | 0.29 | yes |
| whole | whole | −502.1010 | −481.1944 | −0.130 | N–H 1.01, N–H 1.01, N–H 1.01 | H–Hg 3.01, N–Hg 3.36 | 2.75 | 0.29 | yes |

For the most strongly bound try, NH₃, E = −502.3227 − (−481.1944) − (−20.7768) = −0.352 eV. The whole search took 10 minutes on a machine with 60 CPU cores.

## Result

| Molecule | PET-MAD (eV) | Closest contacts (Å) |
| --- | --- | --- |
| NH₃ | −0.35 | N–Hg 2.62, H–Hg 3.05 |
| CO₂ | −0.31 | C–Hg 3.47, O–Hg 3.64 |
| H₂O | −0.24 | O–Hg 2.97, H–Hg 2.97 |
| CO | −0.15 | C–Hg 3.42, O–Hg 4.15 |
| H₂O, split | 1.09 | H–Hg 1.69, O–Hg 2.29 |

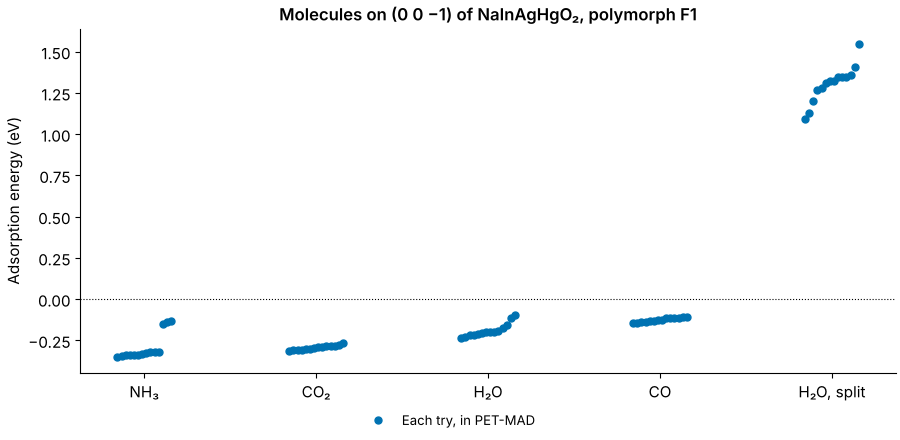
The adsorption energy at the end of each try that counts. Below zero the molecule is bound.

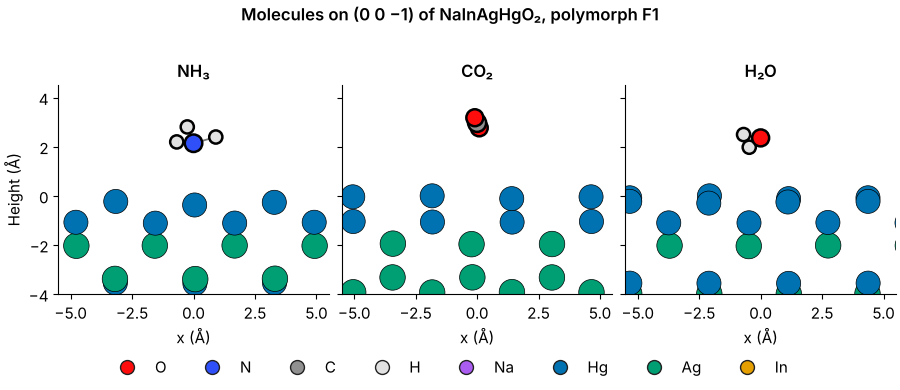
The geometries of the most strongly bound molecules in PET-MAD, seen along y, with a slice of the slab 7.2 Å deep. The molecule's atoms have heavy outlines and are drawn in front, and heights are from the face's outermost atom, which can lie outside the slice.

## Limits

These are static energies at 0 K for one molecule in each cell, with no zero-point energy or entropy. No barrier to splitting was calculated, and a search from random starts can miss the lowest site. Molecules with a spin, such as O₂, were left out, as PET-MAD has none. CO₂ was only started straight, and its lowest try stayed nearly so. Bent and bonded to the face, it might bind far more strongly. Under H₂O, split, an atom of the face moves 1.3 Å. Spin–orbit coupling is left out, though it is strong in Hg. No try has a value in DFT, so these have no error bar.

## Warnings and later runs

These are from the report's output for this calculation, and apply here too.

PET-MAD usually overbinds CO₂. On other faces, DFT bound it more weakly in 95% of 257 checks, by a median of 0.15 eV, or 28%.
